# The statistical mechanics of LiGaPdI4

The nominal charges in LiGaPdI4 are Li +1, Ga +1, Pd +2 and I -1. This works out the orderings within each of its polymorphs, which polymorph is lowest at each temperature, and whether it would split into other compounds. These energies come from a learned interatomic potential, not from DFT, and are for static structures at zero pressure. Heights are in meV per atom above the lowest state that the search found. A structure is given by its space group, its conventional cell in Å and degrees, and one atom of each site, with its Wyckoff position and fractional coordinates. Wave vectors and meshes refer to the primitive cell that was calculated, which isn't always the one printed. An atom's neighbours are those within 1.2 times the distance of its nearest, with each distance scaled by the two atoms' covalent radii, and any within the sum of those radii.

## Exchanges

The energy in eV to exchange two atoms and relax, from the cheapest to the dearest exchange tried:
In S1, in a cell of 28 atoms: Li with Ga, 1.03 to 1.86; Li with Pd, 1.80 to 1.90; Ga with Pd, 1.67 to 1.99.
In S3, in a cell of 56 atoms: Li with Ga, 0.91 to 1.92; Li with Pd, 1.56 to 2.28; Ga with Pd, 1.56 to 2.64.
In S4, in a cell of 56 atoms: Li with Ga, 0.18 to 2.37; Li with Pd, 1.75 to 2.25; Ga with Pd, 1.53 to 2.41.
In S7, in a cell of 56 atoms: Li with Ga, 1.08 to 2.52; Li with Pd, 1.68 to 2.02; Ga with Pd, 1.26 to 3.01.
In S11, in a cell of 56 atoms: Li with Ga, 1.29 to 2.52; Li with Pd, 1.30 to 2.04; Ga with Pd, 1.62 to 2.12.
In S13, in a cell of 56 atoms: Li with Ga, 0.42 to 2.88; Li with Pd, -0.25 to 2.02; Ga with Pd, 1.52 to 3.25.
In S16, in a cell of 28 atoms: Li with Ga, 1.75 to 2.15; Li with Pd, 1.82 to 1.87; Ga with Pd, 0.73 to 2.48.
In S22, in a cell of 28 atoms: Li with Ga, 0.83 to 2.52; Li with Pd, 0.99 to 1.96; Ga with Pd, 1.47 to 3.28.
In S23, in a cell of 28 atoms: Li with Ga, 0.99 to 1.32; Li with Pd, 1.09 to 2.11; Ga with Pd, 1.74 to 2.53.
In S25, in a cell of 28 atoms: Li with Ga, 0.83 to 2.56; Li with Pd, 0.98 to 2.12; Ga with Pd, 1.50 to 3.16.
In S26, in a cell of 28 atoms: Li with Ga, 0.83 to 2.59; Li with Pd, 0.97 to 2.10; Ga with Pd, 0.70 to 3.26.
In S27, in a cell of 28 atoms: Li with Ga, 0.83 to 2.59; Li with Pd, 0.53 to 1.96; Ga with Pd, 1.52 to 3.15.

## Framework F1

Framework F1 was taken from state S4. In its cell of 56 atoms, Li and Ga share sites, which gives 12870 arrangements. With the shared sites taken as alike it has space group P1, and 1 symmetry operations map the cell on itself. 1248 distinct ones were relaxed. A lattice cluster expansion proposed most of them, by importance sampling, but every energy is the potential's own. In 288 the atoms left the framework as they relaxed.

At 300 K, kT = 0.02585 eV. For F1, the 10 largest terms g exp(−ΔE/kT), with ΔE in eV for the cell of 56 atoms above its lowest ordering, and g the number of arrangements that an ordering stands for:
1 × exp(−0.0000/0.02585) = 1
1 × exp(−0.1851/0.02585) = 0.000776
1 × exp(−0.9710/0.02585) = 4.867e-17
1 × exp(−0.9902/0.02585) = 2.315e-17
1 × exp(−1.0208/0.02585) = 7.094e-18
1 × exp(−1.0545/0.02585) = 1.926e-18
1 × exp(−1.0680/0.02585) = 1.142e-18
1 × exp(−1.0873/0.02585) = 5.423e-19
1 × exp(−1.1154/0.02585) = 1.832e-19
1 × exp(−1.1175/0.02585) = 1.687e-19
The other 1238 orderings add 0.
Z = 1.001, so F = −kT ln Z = 0.0000 eV for the cell, or 0.00 meV/atom. The mean ΔE is 0.0001 eV, so S = ln Z + ⟨ΔE⟩/kT = 0.001 + 0.006 = 0.006 k for the cell, against ln 12870 = 9.463 k for a random arrangement.

At 900 K, kT = 0.07756 eV. For F1, the 10 largest terms g exp(−ΔE/kT), with ΔE in eV for the cell of 56 atoms above its lowest ordering, and g the number of arrangements that an ordering stands for:
1 × exp(−0.0000/0.07756) = 1
1 × exp(−0.1851/0.07756) = 0.09189
1 × exp(−0.9710/0.07756) = 3.651e-06
1 × exp(−0.9902/0.07756) = 2.85e-06
1 × exp(−1.0208/0.07756) = 1.921e-06
1 × exp(−1.0545/0.07756) = 1.244e-06
1 × exp(−1.0680/0.07756) = 1.045e-06
1 × exp(−1.0873/0.07756) = 8.155e-07
1 × exp(−1.1154/0.07756) = 5.679e-07
1 × exp(−1.1175/0.07756) = 5.526e-07
The other 1238 orderings add 1.95e-06.
Z = 1.092, so F = −kT ln Z = -0.0068 eV for the cell, or -0.12 meV/atom. The mean ΔE is 0.0156 eV, so S = ln Z + ⟨ΔE⟩/kT = 0.088 + 0.201 = 0.289 k for the cell, against ln 12870 = 9.463 k for a random arrangement.

For F1 against temperature: the mean energy and the free energy of the arrangements (meV/atom above the lowest state, without vibrations), their entropy and heat capacity (k per atom), the lowest ordering's share, and the Warren–Cowley parameters of nearest shared sites (Li-Ga), which are negative where unlike neighbours are commoner than by chance. Where the atoms' sizes differ much, that shell can miss the longer bonds, and since the parameters are normalised by the overall composition they can then pass their usual bounds. An ordering's symmetry copies count as arrangements here. A random arrangement's entropy is 0.169 k per atom.
100 K: E +5.2, F +5.2, S 0.000, C 0.000, lowest 100%, α -0.43
200 K: E +5.2, F +5.2, S 0.000, C 0.000, lowest 100%, α -0.43
300 K: E +5.2, F +5.2, S 0.000, C 0.001, lowest 100%, α -0.43
450 K: E +5.2, F +5.2, S 0.001, C 0.003, lowest 99%, α -0.43
600 K: E +5.3, F +5.2, S 0.002, C 0.006, lowest 97%, α -0.43
750 K: E +5.4, F +5.1, S 0.004, C 0.007, lowest 95%, α -0.43
900 K: E +5.5, F +5.1, S 0.005, C 0.008, lowest 92%, α -0.43
1050 K: E +5.6, F +5.0, S 0.006, C 0.008, lowest 89%, α -0.43
1200 K: E +5.7, F +4.9, S 0.007, C 0.008, lowest 86%, α -0.43
1500 K: E +5.9, F +4.7, S 0.009, C 0.010, lowest 80%, α -0.43
1800 K: E +6.2, F +4.4, S 0.012, C 0.017, lowest 76%, α -0.43

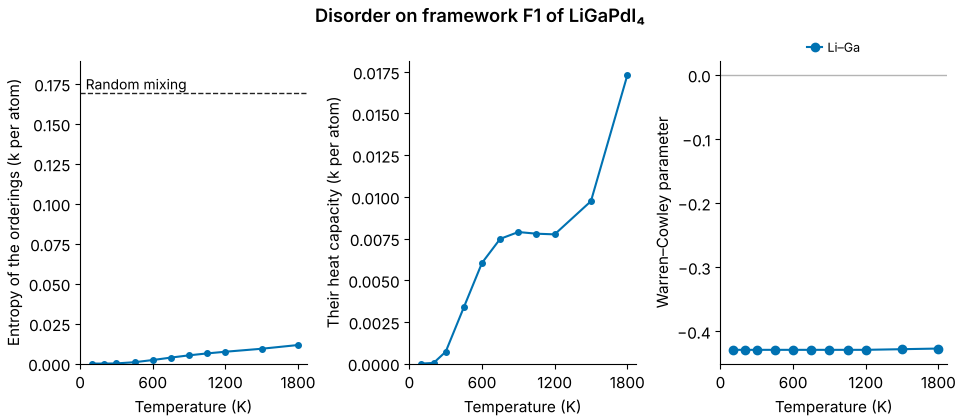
The orderings of framework F1 in equilibrium, without vibrations. Their entropy is 0.000 k per atom at 300 K and 0.005 at 900 K, against 0.169 for random mixing. A negative Warren–Cowley parameter means that unlike neighbours are commoner than by chance.

The lowest ordering of F1:
P1; a 8.359, b 14.557, c 14.630, α 110.2, β 90.1, γ 90.7
Li 0.730 0.567 0.436
Li 0.002 0.814 0.934
Li 0.004 0.325 0.951
Li 0.252 0.820 0.186
Li 0.726 0.062 0.934
Li 0.003 0.304 0.426
Li 0.001 0.825 0.445
Li 0.273 0.311 0.686
Ga 0.498 0.296 0.935
Ga 0.773 0.314 0.190
Ga 0.278 0.546 0.911
Ga 0.549 0.796 0.926
Ga 0.495 0.806 0.422
Ga 0.771 0.827 0.680
Ga 0.229 0.065 0.438
Ga 0.501 0.325 0.447
Pd 0.310 0.723 0.969
Pd 0.533 0.268 0.268
Pd 0.484 0.476 0.987
Pd 0.536 0.360 0.115
Pd 0.467 0.144 0.392
Pd 0.540 0.768 0.750
Pd 0.466 0.988 0.482
Pd 0.526 0.864 0.602
I 0.972 0.435 0.311
I 0.036 0.445 0.816
I 0.258 0.924 0.048
I 0.740 0.209 0.831
I 0.964 0.193 0.068
I 0.256 0.206 0.828
I 0.735 0.924 0.045
I 0.030 0.686 0.055
I 0.461 0.169 0.057
I 0.233 0.448 0.087
I 0.766 0.670 0.808
I 0.534 0.684 0.079
I 0.527 0.444 0.797
I 0.239 0.687 0.783
I 0.780 0.463 0.078
I 0.465 0.457 0.317
I 0.968 0.940 0.809
I 0.026 0.946 0.319
I 0.263 0.423 0.547
I 0.739 0.707 0.328
I 0.965 0.698 0.567
I 0.253 0.707 0.324
I 0.744 0.425 0.546
I 0.034 0.187 0.557
I 0.462 0.672 0.551
I 0.226 0.953 0.586
I 0.770 0.163 0.301
I 0.539 0.194 0.580
I 0.530 0.935 0.293
I 0.229 0.178 0.287
I 0.774 0.967 0.573
I 0.467 0.957 0.812
Li has 6 I at 2.83–3.16 Å; Ga has 2 or 3 I at 2.58–3.10 Å (uncounted ones from 3.13); Pd has 4 I at 2.66–2.98 Å; Ga–Pd contacts of 2.43–2.48 Å.
Volume 29.84 Å³/atom. Energy +5.2 meV/atom.

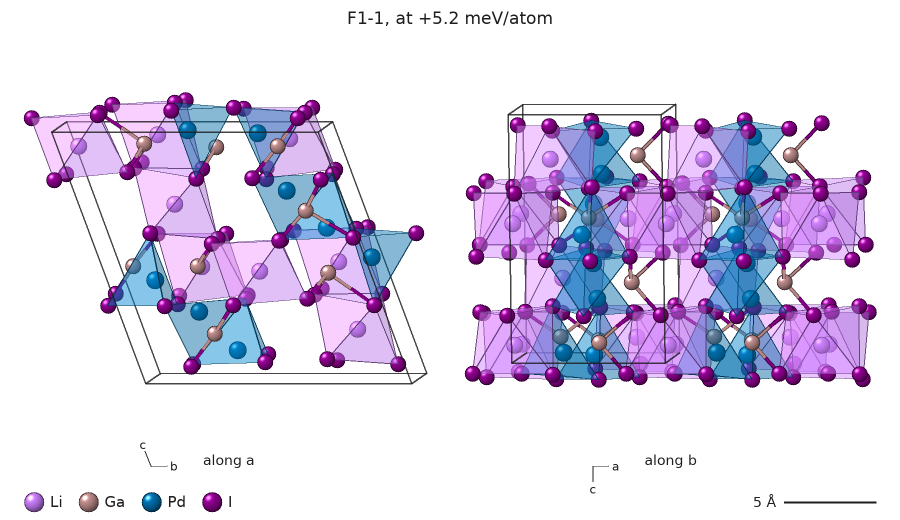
F1-1, at +5.2 meV/atom, seen along a (left) and along b (right), with its conventional cell outlined. Polyhedra are drawn round Li and Pd.

The special quasirandom structure of F1, relaxed:
P1; a 8.530, b 14.512, c 14.653, α 70.0, β 89.9, γ 88.1
Li 0.754 0.455 0.423
Li 0.994 0.943 0.186
Li 0.015 0.924 0.686
Li 0.453 0.903 0.713
Li 0.218 0.918 0.457
Li 0.981 0.454 0.191
Li 0.236 0.718 0.680
Li 0.780 0.680 0.207
Ga 0.275 0.196 0.172
Ga 0.792 0.186 0.680
Ga 0.556 0.953 0.201
Ga 0.681 0.870 0.932
Ga 0.012 0.420 0.694
Ga 0.518 0.417 0.195
Ga 0.227 0.446 0.931
Ga 0.504 0.466 0.670
Pd 0.299 0.022 0.234
Pd 0.561 0.288 0.716
Pd 0.524 0.002 0.534
Pd 0.543 0.129 0.647
Pd 0.449 0.391 0.850
Pd 0.516 0.784 0.238
Pd 0.468 0.469 0.012
Pd 0.505 0.589 0.131
I 0.975 0.309 0.556
I 0.987 0.810 0.566
I 0.229 0.045 0.050
I 0.737 0.806 0.794
I 0.980 0.067 0.805
I 0.225 0.806 0.818
I 0.738 0.054 0.069
I 0.027 0.081 0.308
I 0.516 0.034 0.840
I 0.257 0.069 0.579
I 0.777 0.811 0.321
I 0.549 0.060 0.325
I 0.484 0.813 0.560
I 0.234 0.822 0.312
I 0.804 0.071 0.549
I 0.474 0.319 0.537
I 0.930 0.820 0.040
I 0.049 0.305 0.052
I 0.262 0.560 0.570
I 0.749 0.317 0.298
I 0.003 0.554 0.314
I 0.279 0.308 0.289
I 0.739 0.560 0.571
I 0.018 0.555 0.814
I 0.491 0.573 0.318
I 0.210 0.567 0.050
I 0.772 0.305 0.839
I 0.524 0.576 0.806
I 0.528 0.278 0.066
I 0.251 0.274 0.813
I 0.763 0.553 0.041
I 0.455 0.792 0.053
Li has 4 to 6 I at 2.62–3.28 Å (uncounted ones from 3.15); Ga has 2 to 6 I at 2.54–3.17 Å (uncounted ones from 3.20); Pd has 3 or 4 I at 2.61–3.09 Å; Ga–Pd contacts of 2.34–2.47 Å.
Volume 30.41 Å³/atom. Energy +76.4 meV/atom.

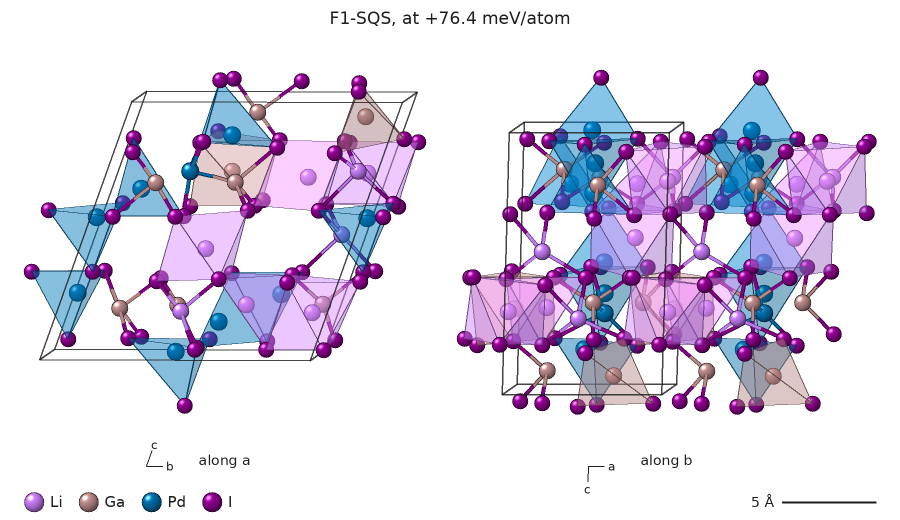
F1-SQS, at +76.4 meV/atom, seen along a (left) and along b (right), with its conventional cell outlined. Polyhedra are drawn round Li, Ga and Pd where four to nine neighbours enclose it.

## Framework F2

Framework F2 was taken from state S13. In its cell of 56 atoms, Li and Pd share sites, which gives 12870 arrangements. With the shared sites taken as alike it has space group P1, and 1 symmetry operations map the cell on itself. 586 distinct ones were relaxed. A lattice cluster expansion proposed most of them, by importance sampling, but every energy is the potential's own. In 355 the atoms left the framework as they relaxed.

At 300 K, kT = 0.02585 eV. For F2, the 10 largest terms g exp(−ΔE/kT), with ΔE in eV for the cell of 56 atoms above its lowest ordering, and g the number of arrangements that an ordering stands for:
1 × exp(−0.0000/0.02585) = 1
1 × exp(−0.2480/0.02585) = 6.828e-05
1 × exp(−0.9516/0.02585) = 1.034e-16
1 × exp(−1.2688/0.02585) = 4.834e-22
1 × exp(−1.3674/0.02585) = 1.07e-23
1 × exp(−1.4172/0.02585) = 1.557e-24
1 × exp(−1.5482/0.02585) = 9.791e-27
1 × exp(−1.5538/0.02585) = 7.902e-27
1 × exp(−1.5566/0.02585) = 7.075e-27
1 × exp(−1.5617/0.02585) = 5.822e-27
The other 576 orderings add 0.
Z = 1, so F = −kT ln Z = 0.0000 eV for the cell, or 0.00 meV/atom. The mean ΔE is 0.0000 eV, so S = ln Z + ⟨ΔE⟩/kT = 0.000 + 0.001 = 0.001 k for the cell, against ln 12870 = 9.463 k for a random arrangement.

At 900 K, kT = 0.07756 eV. For F2, the 10 largest terms g exp(−ΔE/kT), with ΔE in eV for the cell of 56 atoms above its lowest ordering, and g the number of arrangements that an ordering stands for:
1 × exp(−0.0000/0.07756) = 1
1 × exp(−0.2480/0.07756) = 0.04087
1 × exp(−0.9516/0.07756) = 4.694e-06
1 × exp(−1.2688/0.07756) = 7.848e-08
1 × exp(−1.3674/0.07756) = 2.204e-08
1 × exp(−1.4172/0.07756) = 1.159e-08
1 × exp(−1.5482/0.07756) = 2.139e-09
1 × exp(−1.5538/0.07756) = 1.992e-09
1 × exp(−1.5566/0.07756) = 1.92e-09
1 × exp(−1.5617/0.07756) = 1.799e-09
The other 576 orderings add 3.291e-09.
Z = 1.041, so F = −kT ln Z = -0.0031 eV for the cell, or -0.06 meV/atom. The mean ΔE is 0.0097 eV, so S = ln Z + ⟨ΔE⟩/kT = 0.040 + 0.126 = 0.166 k for the cell, against ln 12870 = 9.463 k for a random arrangement.

For F2 against temperature: the mean energy and the free energy of the arrangements (meV/atom above the lowest state, without vibrations), their entropy and heat capacity (k per atom), the lowest ordering's share, and the Warren–Cowley parameters of nearest shared sites (Li-Pd), which are negative where unlike neighbours are commoner than by chance. Where the atoms' sizes differ much, that shell can miss the longer bonds, and since the parameters are normalised by the overall composition they can then pass their usual bounds. An ordering's symmetry copies count as arrangements here. A random arrangement's entropy is 0.169 k per atom.
100 K: E +4.3, F +4.3, S 0.000, C 0.000, lowest 100%, α 0.40; 100% has left the framework
200 K: E +4.3, F +4.3, S 0.000, C 0.000, lowest 100%, α 0.40; 100% has left the framework
300 K: E +4.3, F +4.3, S 0.000, C 0.000, lowest 100%, α 0.40; 100% has left the framework
450 K: E +4.3, F +4.3, S 0.000, C 0.001, lowest 100%, α 0.40; 100% has left the framework
600 K: E +4.3, F +4.3, S 0.001, C 0.003, lowest 99%, α 0.40; 99% has left the framework
750 K: E +4.4, F +4.2, S 0.002, C 0.005, lowest 98%, α 0.40; 98% has left the framework
900 K: E +4.4, F +4.2, S 0.003, C 0.007, lowest 96%, α 0.41; 96% has left the framework
1050 K: E +4.5, F +4.2, S 0.004, C 0.008, lowest 94%, α 0.41; 94% has left the framework
1200 K: E +4.6, F +4.1, S 0.005, C 0.008, lowest 92%, α 0.42; 92% has left the framework
1500 K: E +4.9, F +4.0, S 0.007, C 0.008, lowest 87%, α 0.43; 87% has left the framework
1800 K: E +5.1, F +3.8, S 0.008, C 0.009, lowest 83%, α 0.43; 83% has left the framework

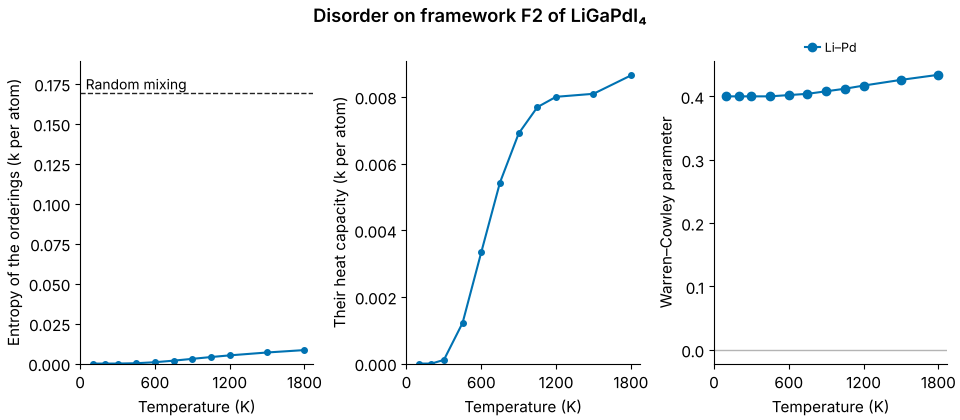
The orderings of framework F2 in equilibrium, without vibrations. Their entropy is 0.000 k per atom at 300 K and 0.003 at 900 K, against 0.169 for random mixing. A negative Warren–Cowley parameter means that unlike neighbours are commoner than by chance; up to 100% of the weight is on orderings that left the framework.

The lowest ordering of F2:
P1; a 8.338, b 8.343, c 23.956, α 90.0, β 90.1, γ 90.0
Li 0.505 0.779 0.248
Li 0.775 0.507 0.373
Li 0.237 0.498 0.125
Li 0.007 0.721 0.998
Li 0.504 0.775 0.748
Li 0.775 0.495 0.871
Li 0.234 0.506 0.623
Li 0.503 0.235 0.498
Ga 0.273 0.011 0.124
Ga 0.736 0.009 0.374
Ga 0.005 0.268 0.998
Ga 0.006 0.740 0.252
Ga 0.274 0.006 0.623
Ga 0.736 0.009 0.872
Ga 0.004 0.276 0.499
Ga 0.001 0.737 0.744
Pd 0.974 0.041 0.436
Pd 0.972 0.980 0.312
Pd 0.035 0.035 0.062
Pd 0.034 0.972 0.186
Pd 0.976 0.034 0.934
Pd 0.974 0.970 0.810
Pd 0.037 0.037 0.561
Pd 0.036 0.976 0.684
I 0.246 0.541 0.249
I 0.762 0.473 0.498
I 0.471 0.248 0.124
I 0.538 0.766 0.373
I 0.273 0.043 0.256
I 0.041 0.736 0.381
I 0.738 0.962 0.004
I 0.965 0.274 0.131
I 0.536 0.249 0.374
I 0.468 0.765 0.124
I 0.765 0.541 0.250
I 0.245 0.467 0.000
I 0.732 0.043 0.242
I 0.964 0.728 0.118
I 0.041 0.281 0.367
I 0.277 0.970 0.491
I 0.243 0.539 0.746
I 0.766 0.468 0.996
I 0.472 0.247 0.623
I 0.543 0.762 0.872
I 0.277 0.041 0.754
I 0.048 0.726 0.877
I 0.733 0.970 0.505
I 0.967 0.278 0.629
I 0.540 0.246 0.871
I 0.472 0.764 0.623
I 0.762 0.537 0.747
I 0.245 0.474 0.499
I 0.735 0.039 0.740
I 0.967 0.733 0.615
I 0.045 0.273 0.865
I 0.273 0.962 0.992
Li has 6 I at 2.86–3.02 Å; Ga has 2 or 3 I at 2.57–3.10 Å (uncounted ones from 3.13); Pd has 4 I at 2.65–2.96 Å; Ga–Pd contacts of 2.47–2.48 Å.
Volume 29.76 Å³/atom. Energy +4.3 meV/atom.

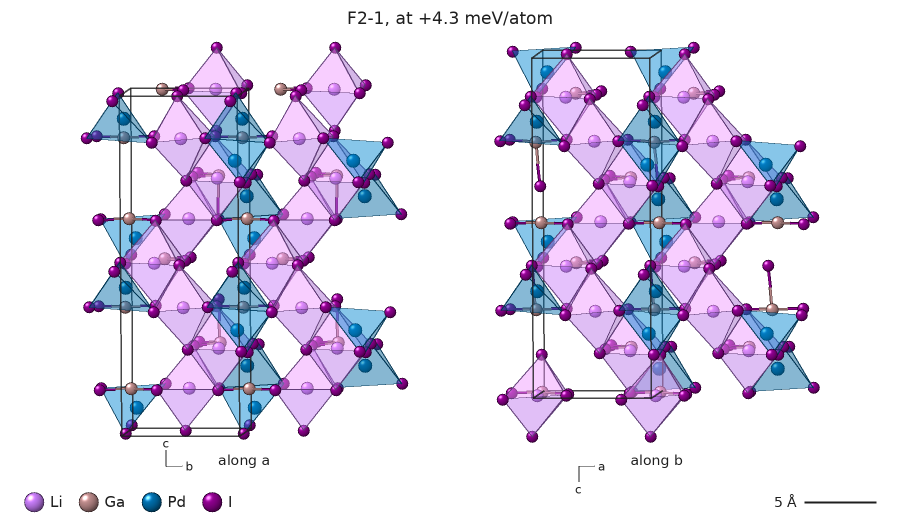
F2-1, at +4.3 meV/atom, seen along a (left) and along b (right), with its conventional cell outlined. Polyhedra are drawn round Li and Pd.

The special quasirandom structure of F2, relaxed:
P1; a 8.546, b 8.569, c 24.138, α 91.6, β 90.6, γ 90.5
Li 0.031 0.947 0.440
Li 0.010 0.917 0.300
Li 0.497 0.239 0.247
Li 0.302 0.495 0.389
Li 0.680 0.982 0.876
Li 0.958 0.093 0.947
Li 0.065 0.967 0.575
Li 0.475 0.215 0.755
Ga 0.717 0.969 0.128
Ga 0.330 0.000 0.367
Ga 0.947 0.713 0.998
Ga 0.004 0.272 0.241
Ga 0.729 0.044 0.624
Ga 0.263 0.024 0.878
Ga 0.030 0.679 0.505
Ga 0.007 0.317 0.747
Pd 0.932 0.955 0.056
Pd 0.971 0.033 0.182
Pd 0.767 0.484 0.118
Pd 0.071 0.100 0.808
Pd 0.921 0.079 0.698
Pd 0.214 0.524 0.877
Pd 0.747 0.505 0.633
Pd 0.513 0.763 0.514
I 0.771 0.466 0.232
I 0.211 0.418 0.495
I 0.547 0.717 0.124
I 0.527 0.270 0.362
I 0.731 0.954 0.250
I 0.003 0.221 0.351
I 0.228 0.039 0.992
I 0.050 0.752 0.123
I 0.547 0.725 0.407
I 0.513 0.189 0.127
I 0.244 0.459 0.234
I 0.732 0.502 0.005
I 0.255 0.980 0.236
I 0.001 0.261 0.108
I 0.027 0.689 0.371
I 0.799 0.066 0.513
I 0.756 0.501 0.744
I 0.205 0.549 0.991
I 0.503 0.813 0.622
I 0.490 0.248 0.874
I 0.706 0.964 0.759
I 0.957 0.319 0.875
I 0.320 0.999 0.503
I 0.989 0.703 0.637
I 0.437 0.765 0.877
I 0.524 0.291 0.632
I 0.248 0.502 0.763
I 0.705 0.527 0.525
I 0.257 0.960 0.741
I 0.075 0.254 0.629
I 0.930 0.782 0.890
I 0.690 0.037 0.994
Li has 4 to 6 I at 2.60–3.43 Å; Ga has 3 to 5 I at 2.57–3.42 Å (uncounted ones from 3.14); Pd has 2 or 4 I at 2.57–3.07 Å; Ga–Pd contacts of 2.42–2.47 Å.
Volume 31.55 Å³/atom. Energy +122.4 meV/atom.

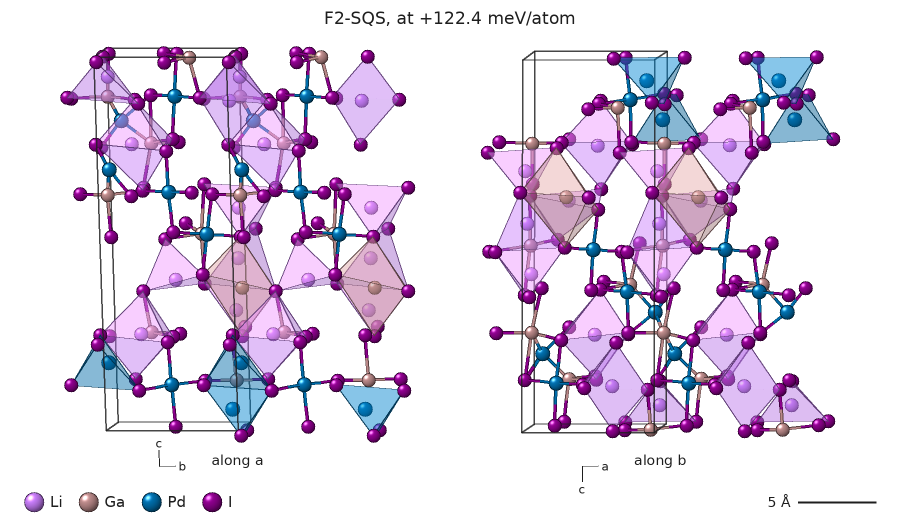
F2-SQS, at +122.4 meV/atom, seen along a (left) and along b (right), with its conventional cell outlined. Polyhedra are drawn round Li, Ga and Pd where four to nine neighbours enclose it.

## Framework F3

Framework F3 was taken from state S27. In its cell of 28 atoms, Li and Pd share sites, which gives 70 arrangements. With the shared sites taken as alike it has space group Cm, and 2 symmetry operations map the cell on itself. Symmetry leaves 38 distinct ones, and all were relaxed. In 28 the atoms left the framework as they relaxed.

At 300 K, kT = 0.02585 eV. For F3, the 10 largest terms g exp(−ΔE/kT), with ΔE in eV for the cell of 28 atoms above its lowest ordering, and g the number of arrangements that an ordering stands for:
1 × exp(−0.0000/0.02585) = 1
2 × exp(−0.9703/0.02585) = 1.001e-16
2 × exp(−0.9850/0.02585) = 5.664e-17
1 × exp(−1.0186/0.02585) = 7.728e-18
2 × exp(−1.4802/0.02585) = 2.725e-25
2 × exp(−1.6820/0.02585) = 1.11e-28
2 × exp(−1.7050/0.02585) = 4.547e-29
2 × exp(−1.7198/0.02585) = 2.57e-29
2 × exp(−1.7467/0.02585) = 9.065e-30
2 × exp(−1.7728/0.02585) = 3.3e-30
The other 28 orderings add 0.
Z = 1, so F = −kT ln Z = 0.0000 eV for the cell, or 0.00 meV/atom. The mean ΔE is 0.0000 eV, so S = ln Z + ⟨ΔE⟩/kT = 0.000 + 0.000 = 0.000 k for the cell, against ln 70 = 4.248 k for a random arrangement.

At 900 K, kT = 0.07756 eV. For F3, the 10 largest terms g exp(−ΔE/kT), with ΔE in eV for the cell of 28 atoms above its lowest ordering, and g the number of arrangements that an ordering stands for:
1 × exp(−0.0000/0.07756) = 1
2 × exp(−0.9703/0.07756) = 7.371e-06
2 × exp(−0.9850/0.07756) = 6.096e-06
1 × exp(−1.0186/0.07756) = 1.977e-06
2 × exp(−1.4802/0.07756) = 1.029e-08
2 × exp(−1.6820/0.07756) = 7.629e-10
2 × exp(−1.7050/0.07756) = 5.666e-10
2 × exp(−1.7198/0.07756) = 4.684e-10
2 × exp(−1.7467/0.07756) = 3.31e-10
2 × exp(−1.7728/0.07756) = 2.363e-10
The other 28 orderings add 3.347e-10.
Z = 1, so F = −kT ln Z = 0.0000 eV for the cell, or 0.00 meV/atom. The mean ΔE is 0.0000 eV, so S = ln Z + ⟨ΔE⟩/kT = 0.000 + 0.000 = 0.000 k for the cell, against ln 70 = 4.248 k for a random arrangement.

For F3 against temperature: the mean energy and the free energy of the arrangements (meV/atom above the lowest state, without vibrations), their entropy and heat capacity (k per atom), the lowest ordering's share, and the Warren–Cowley parameters of nearest shared sites (Li-Pd), which are negative where unlike neighbours are commoner than by chance. Where the atoms' sizes differ much, that shell can miss the longer bonds, and since the parameters are normalised by the overall composition they can then pass their usual bounds. An ordering's symmetry copies count as arrangements here. A random arrangement's entropy is 0.152 k per atom.
100 K: E +10.0, F +10.0, S 0.000, C 0.000, lowest 100%, α -1.00
200 K: E +10.0, F +10.0, S 0.000, C 0.000, lowest 100%, α -1.00
300 K: E +10.0, F +10.0, S 0.000, C 0.000, lowest 100%, α -1.00
450 K: E +10.0, F +10.0, S 0.000, C 0.000, lowest 100%, α -1.00
600 K: E +10.0, F +10.0, S 0.000, C 0.000, lowest 100%, α -1.00
750 K: E +10.0, F +10.0, S 0.000, C 0.000, lowest 100%, α -1.00
900 K: E +10.0, F +10.0, S 0.000, C 0.000, lowest 100%, α -1.00
1050 K: E +10.0, F +10.0, S 0.000, C 0.000, lowest 100%, α -1.00
1200 K: E +10.0, F +10.0, S 0.000, C 0.001, lowest 100%, α -1.00
1500 K: E +10.1, F +10.0, S 0.001, C 0.005, lowest 100%, α -1.00
1800 K: E +10.3, F +9.9, S 0.002, C 0.014, lowest 99%, α -0.99

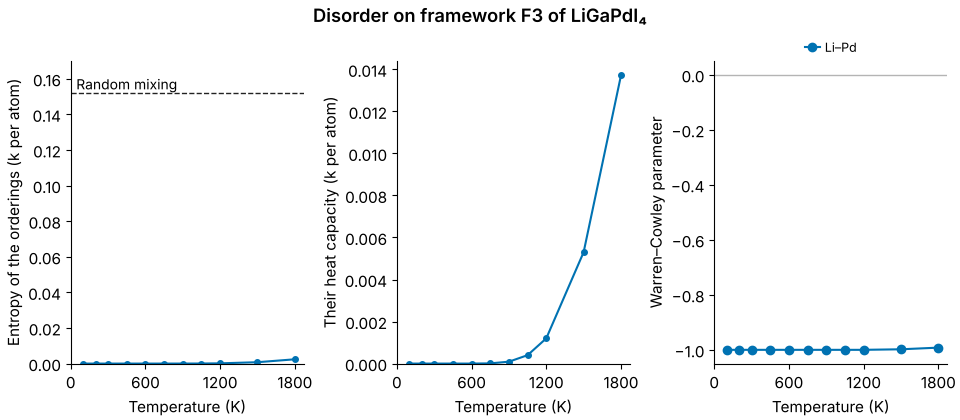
The orderings of framework F3 in equilibrium, without vibrations. Their entropy is 0.000 k per atom at 300 K and 0.000 at 900 K, against 0.152 for random mixing. A negative Warren–Cowley parameter means that unlike neighbours are commoner than by chance.

The lowest ordering of F3:
P1; a 7.428, b 8.022, c 14.703, α 74.2, β 89.9, γ 90.0
Li 0.329 0.041 0.431
Li 0.661 0.793 0.931
Li 0.329 0.534 0.431
Li 0.661 0.284 0.931
Ga 0.914 0.795 0.416
Ga 0.076 0.546 0.917
Ga 0.830 0.262 0.483
Ga 0.160 0.013 0.983
Pd 0.731 0.058 0.394
Pd 0.259 0.808 0.894
Pd 0.731 0.554 0.394
Pd 0.259 0.305 0.894
I 0.473 0.599 0.808
I 0.517 0.848 0.310
I 0.152 0.730 0.548
I 0.843 0.977 0.054
I 0.358 0.215 0.075
I 0.632 0.968 0.575
I 0.034 0.107 0.294
I 0.957 0.856 0.794
I 0.477 0.098 0.811
I 0.513 0.348 0.309
I 0.147 0.226 0.555
I 0.837 0.480 0.049
I 0.358 0.718 0.075
I 0.631 0.464 0.575
I 0.033 0.606 0.294
I 0.957 0.357 0.794
Li has 6 I at 2.93–3.03 Å; Ga has 3 I at 2.56–2.80 Å; Pd has 4 I at 2.66–2.84 Å; Ga–Pd contacts of 2.46–2.47 Å.
Volume 30.11 Å³/atom. Energy +10.0 meV/atom.

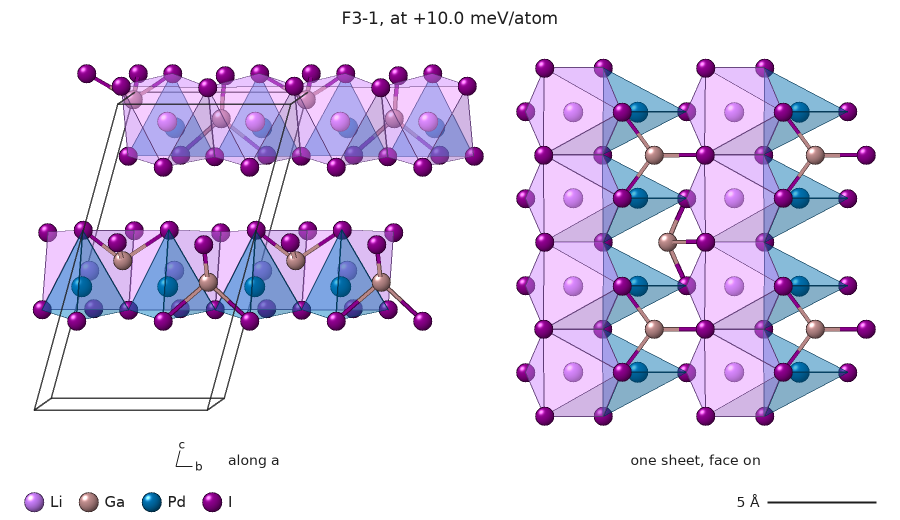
F3-1, at +10.0 meV/atom, seen along a (left) and as one sheet, face on (right), with its conventional cell outlined. Polyhedra are drawn round Li and Pd.

The special quasirandom structure of F3, relaxed:
P1; a 7.351, b 8.290, c 14.739, α 77.1, β 87.6, γ 86.0
Li 0.692 0.845 0.756
Li 0.375 0.962 0.582
Li 0.324 0.659 0.130
Li 0.317 0.435 0.573
Ga 0.920 0.195 0.567
Ga 0.935 0.358 0.107
Ga 0.848 0.677 0.497
Ga 0.149 0.069 0.991
Pd 0.242 0.198 0.107
Pd 0.664 0.361 0.026
Pd 0.728 0.435 0.597
Pd 0.659 0.782 0.037
I 0.490 0.362 0.191
I 0.520 0.161 0.696
I 0.214 0.231 0.450
I 0.820 0.107 0.942
I 0.326 0.831 0.935
I 0.692 0.973 0.458
I 0.035 0.918 0.688
I 0.992 0.086 0.238
I 0.486 0.909 0.173
I 0.491 0.646 0.682
I 0.174 0.720 0.439
I 0.826 0.624 0.912
I 0.332 0.355 0.933
I 0.650 0.500 0.411
I 0.021 0.420 0.699
I 0.955 0.630 0.168
Li has 4 to 6 I at 2.65–3.33 Å; Ga has 2 or 3 I at 2.53–3.12 Å; Pd has 4 or 5 I at 2.66–3.05 Å; Ga–Pd contacts of 2.36–2.47 Å.
Volume 31.18 Å³/atom. Energy +99.5 meV/atom.

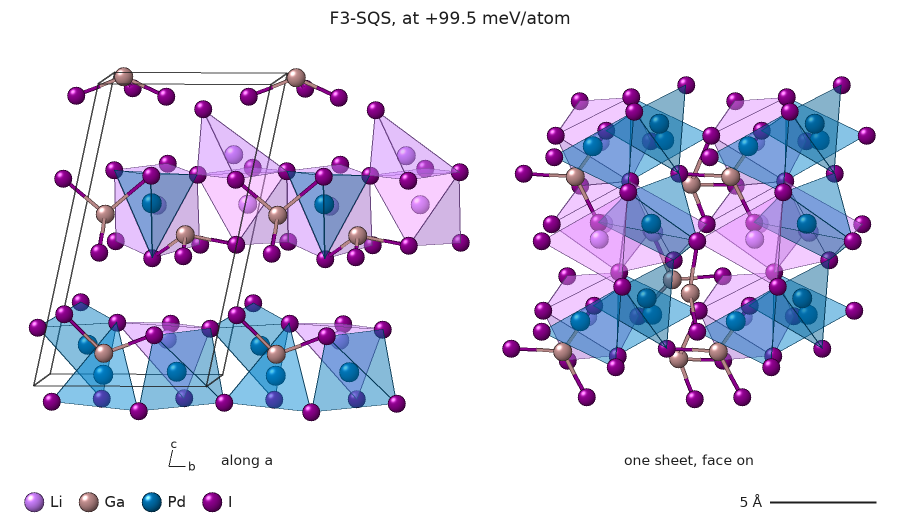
F3-SQS, at +99.5 meV/atom, seen along a (left) and as one sheet, face on (right), with its conventional cell outlined. Polyhedra are drawn round Li and Pd.

## Competing phases

199 phases of these elements were relaxed in the same potential. They are known or predicted structures, some with an element swapped. The lowest mixture of them with the composition LiGaPdI4, by shares of the atoms, with formation energies in eV per atom:
0.1224 of GaPd2 (Pnma), -0.7230
0.0816 of LiI (P63mc), -1.4208
0.6122 of LiGaI4 (P21/c), -0.8951
The mixture's formation energy is -0.8040 and that of the lowest state of LiGaPdI4 is -0.7288 eV per atom, so the crystal lies 75.2 meV/atom above the mixture at 0 K, without zero-point energy. A competing phase that the list lacks would raise that height.

Other phases, with the space group that each started in, its formation energy in eV per atom and its height in meV per atom above that mixture's plane:
LiI (Fm-3m) -1.417, +4
LiGaI4 (I-4) -0.889, +6
LiI (P63/mmc) -1.414, +7
Ga3Pd7 (C2/m) -0.660, +16
Ga2Pd5 (Pnma) -0.634, +23
Ga5Pd13 (C2/m) -0.619, +26
Ga2PdI8 (C2/m) -0.504, +32
GaI3 (P21/c) -0.590, +42
Ga9Pd25 (P-3) -0.585, +43
GaPd2 (Pmma) -0.672, +51
GaPd5I2 (I4/mmm) -0.390, +51
GaPd2 (P63/mmc) -0.668, +55
GaPd3 (I4/mcm) -0.550, +56
GaPd3 (P4/mbm) -0.549, +57
GaI3 (P-1) -0.574, +58
GaI3 (C2/m) -0.574, +58
Ga3Pd5 (Pbam) -0.721, +60
GaPd3 (I4/mmm) -0.539, +68
Ga3Pd5 (Cmmm) -0.707, +74
GaPd3 (P63/mmc) -0.517, +90
LiGaI3 (P21/m) -0.923, +93
GaPd5 (Pnma) -0.391, +100
Ga3I7 (Pna21) -0.556, +145
Ga2Pd13 (P-1) -0.296, +148
GaPd8 (I4/mmm) -0.261, +152
GaPd7 (Fm-3m) -0.279, +154
Ga9Pd13 (C2/m) -0.674, +154
Ga9Pd13 (P-3m1) -0.671, +157
Ga3Pd4 (R-3) -0.695, +160
GaI2 (R3c) -0.553, +193
LiI3 (R-3m) -0.661, +196
GaI2 (Pnna) -0.547, +199
LiGa2Pd6 (P42/mnm) -0.620, +202
GaPd (P213) -0.752, +204
GaI7 (P21) -0.255, +207
GaI2 (C2/m) -0.537, +209
LiI3 (Pnma) -0.646, +211
GaPd (R-3) -0.733, +222
LiI4 (P21/c) -0.510, +234
Pd (Fm-3m) 0.000, +258
LiI7 (P-1) -0.308, +266
Pd (P63/mmc) 0.014, +272
LiGa2Pd5 (I4/mmm) -0.610, +283
Pd (P63/mmc) 0.030, +288
I2 (Cmce) 0.000, +292
LiGaPd6 (I4/mmm) -0.423, +296
Li2Ga3Pd7 (I4/mmm) -0.691, +298
LiGaPd4 (Cmmm) -0.561, +312
Ga2I3 (P21/c) -0.505, +332
LiGaPd3 (Cmcm) -0.644, +352
LiGa3Pd4 (I4/mmm) -0.711, +357
LiPd7 (Fm-3m) -0.157, +388
LiPd8 (I4/mmm) -0.111, +401
I2 (Immm) 0.119, +410
I2 (I4/mmm) 0.141, +433
LiGaPd2 (Fm-3m) -0.745, +435
LiGaPd2 (Fm-3m) -0.740, +440
Li2Pd13 (P-1) -0.121, +442
Li2GaPd5 (Pbam) -0.529, +476
LiPd5 (Cmmm) -0.162, +478
Li2GaPd6 (P-3m1) -0.441, +482
Ga3Pd2 (P-3m1) -0.609, +486
Li3Pd13 (Amm2) -0.176, +512
LiGa8Pd6 (R-3) -0.613, +542
LiPd3 (Cmmm) -0.279, +552
Li2Ga3Pd4 (C2/m) -0.662, +571
LiPd3 (Pm-3m) -0.243, +588
Li2GaPd3 (P-3m1) -0.658, +596
LiGa2Pd2 (P4/mbm) -0.658, +617
LiPd3 (I4/mmm) -0.213, +618
Li2GaPd3 (Cmmm) -0.620, +634
Li3Pd8 (C2/m) -0.219, +663
Li3Ga2Pd4 (P-3m1) -0.660, +672
Li2Pd5 (C2/c) -0.231, +681
Li3Pd7 (C2/m) -0.260, +686
Li3GaPd4 (I4/mmm) -0.600, +692
Ga2Pd (Fm-3m) -0.486, +702
Ga7Pd3 (Im-3m) -0.490, +745
Li3Pd5 (R-3m) -0.357, +760
LiPd2 (I4/mmm) -0.254, +768
Li5GaPd6 (Immm) -0.535, +794
Li3Pd5 (Cmmm) -0.306, +812
Li3Ga2Pd3 (R3m) -0.641, +825
LiGa4Pd2 (R-3m) -0.549, +834
LiGaPd (P-3m1) -0.640, +847
LiGaPd (Pnma) -0.629, +858
Li2Pd3 (P4/m) -0.302, +872
Li3Pd4 (R-3) -0.341, +899
Ga3Pd (Cmcm) -0.401, +904
Li5Pd7 (C2/m) -0.304, +909
LiGa2Pd (Fm-3m) -0.563, +966
LiPd (P-6m2) -0.404, +1000
LiPd (R-3m) -0.400, +1004
LiPd (Pm-3m) -0.393, +1010
Li4Ga2Pd3 (C2/m) -0.538, +1048
Li3Ga2Pd2 (R-3m) -0.580, +1059
Li3Ga3Pd2 (R3m) -0.577, +1064
Li5GaPd4 (C2/m) -0.479, +1064
Li3Ga4Pd2 (P-3m1) -0.557, +1085
Li4GaPd3 (Immm) -0.476, +1102
Li3GaPd2 (I41/amd) -0.505, +1131
Ga5Pd (I4/mcm) -0.285, +1136
Li6Pd5 (Immm) -0.333, +1175
Li2Ga2Pd (R-3m) -0.549, +1183
LiGa4Pd (C2/m) -0.372, +1198
Li5Pd4 (P-3m1) -0.327, +1204
Li4Pd3 (I4/mmm) -0.363, +1205
Li2GaPd (F-43m) -0.535, +1217
Li4Ga3Pd2 (C2/m) -0.516, +1226
LiGa5Pd (P4/mmm) -0.333, +1249
Li7Pd5 (C2/m) -0.340, +1254
Ga6Pd (Cmcm) -0.195, +1258
Li13Ga21Pd6 (Im-3) -0.458, +1277
Li3Pd2 (C2/m) -0.350, +1283
Li3Ga9Pd2 (Immm) -0.351, +1295
Li5Pd3 (Cmmm) -0.342, +1348
Li3Ga2Pd (I41/amd) -0.487, +1382
Li2Ga8Pd (P4/mmm) -0.270, +1419
Li2Pd (Immm) -0.345, +1441
Li2Pd (P-3m1) -0.345, +1441
Li3Ga6Pd (P21/m) -0.338, +1445
Li2Pd (P6/mmm) -0.338, +1448
Li4Ga3Pd (P-4m2) -0.462, +1466
Li3GaPd (R3m) -0.414, +1499
Li5GaPd2 (Pbam) -0.356, +1509
Li6Ga13Pd (Cm) -0.317, +1536
Li7Pd3 (C2/m) -0.288, +1574
Li5Pd2 (R-3m) -0.292, +1603
Li6GaPd2 (C2/m) -0.306, +1635
Li8Pd3 (C2/m) -0.281, +1644
Ga (Cmce) 0.000, +1653
Li2Ga7 (Cm) -0.189, +1664
Ga (I4/mmm) 0.017, +1671
Li4GaPd (Cmcm) -0.347, +1671
Ga (Cmcm) 0.020, +1673
Ga (Cmcm) 0.021, +1674
Li3Ga14 (R3m) -0.130, +1681
LiGa3 (Pm-3m) -0.185, +1693
Li3Ga7 (R-3m) -0.218, +1704
LiGa2 (P63/mmc) -0.247, +1705
LiGa6 (P4/mmm) -0.075, +1706
LiGa4 (I4/mmm) -0.124, +1709
Li3Pd (Fm-3m) -0.265, +1712
Li3Pd (I4/mmm) -0.265, +1712
Li3Ga11 (Immm) -0.129, +1716
Li3Ga5 (Cmmm) -0.232, +1758
LiGa (Fd-3m) -0.337, +1765
Li2Ga3 (P4/m) -0.241, +1771
Li6Ga2Pd (R-3m) -0.320, +1776
Li5Ga6 (Cmmm) -0.271, +1790
Li4Ga5 (C2/m) -0.260, +1792
Li7Pd2 (P-3m1) -0.233, +1807
Li5Ga4 (P-3m1) -0.340, +1811
Li15Pd4 (I-43d) -0.230, +1837
Li3Ga2 (R-3m) -0.328, +1863
Li4Pd (I4/m) -0.189, +1902
Li13Pd3 (Amm2) -0.170, +1951
Li2Ga (Cmcm) -0.299, +1952
Li9Ga4 (C2/m) -0.275, +1999
Li5Pd (C2/m) -0.165, +2003
Li5Ga2 (R-3m) -0.255, +2038
Li8Ga3 (C2/m) -0.230, +2075
Li6Pd (R-3m) -0.137, +2085
Li13Pd2 (P-1) -0.122, +2122
Li3Ga (Fm-3m) -0.202, +2124
Li3Ga (I4/mmm) -0.196, +2130
Li7Pd (R-3m) -0.114, +2150
Li7Ga2 (P-3m1) -0.187, +2164
Li4Ga (C2/m) -0.178, +2193
Li8Pd (I4/mmm) -0.103, +2193
Li13Ga3 (Fd-3m) -0.169, +2213
Li14GaPd (P4/mmm) -0.102, +2249
Li5Ga (C2/m) -0.137, +2263
Li6Ga (Cmcm) -0.081, +2341
Li7Ga (Fm-3m) -0.084, +2354
Li15Pd (P-6m2) -0.044, +2362
Li8Ga (I4/mmm) -0.082, +2368
Li15Ga (P-6m2) -0.043, +2451
Li (P63/mmc) 0.000, +2550
Li (R-3m) 0.000, +2550
Li (Fm-3m) 0.001, +2550
Li (Im-3m) 0.002, +2552

## The polymorphs against temperature

A polymorph is one ordered structure, or one framework with all its orderings, and states of nearly the same structure count as one. Its free energy is its static energy, with the free energy of its own orderings if it has any, plus harmonic vibrations, which for a framework are interpolated between those of up to three orderings. The symmetry copies of a framework's lowest ordering don't count as entropy in it, though some may remain where its symmetry wasn't found. Polymorphs don't mix: at each temperature the crystal takes the one of lowest free energy. The harmonic estimate flatters floppy frameworks, above all when hot, and knows nothing of melting. Orderings are worked out for only a few frameworks at most, so any other polymorph has no entropy of mixing, and its free energy is an upper bound.

The polymorphs in order of free energy at 300 K, with the space group (at a tolerance of its own, so it can differ from the other tables') and the volume in Å³/atom of the lowest state, and the energy in meV per atom above the products: static, and then the free energy at 100, 300, 600 and 900 K:
S1, P4322, 29.63: +75.2; +75.4, +77.2, +79.6, +137.2 (orderings of one framework, which takes in F1)
F2-1, P1, 29.76: +79.5; +79.5, +80.8, +82.6, +139.6 (vibrations borrowed from the most alike state)
F3, Cm, 30.11: +85.2; +84.8, +85.2, +85.6, +141.1 (orderings of one framework)
F2, P1, 29.77: +83.9; +83.9, +85.3, +87.1, +144.0 (orderings of one framework)
S41, Cm, 30.02: +85.6; +85.4, +86.2, +87.1, +143.2
S77, Cm, 30.02: +86.1; +86.0, +86.9, +88.0, +144.3
S16, P-1, 29.64: +84.5; +85.2, +87.6, +91.2, +149.8
S148, C2, 29.52: +87.4; +87.4, +88.3, +89.5, +145.8
S258, Pc, 30.43: +92.5; +91.3, +89.9, +87.7, +140.6
S250, Pna21, 31.53: +92.4; +92.0, +90.7, +89.1, +142.7
S257, Cc, 31.56: +92.5; +92.1, +90.9, +89.3, +143.0
S285, C2, 30.30: +93.1; +91.9, +90.9, +89.1, +142.5
S297, P21, 30.23: +93.4; +92.2, +91.0, +88.9, +142.0
S306, P1, 31.38: +93.6; +92.7, +91.0, +88.6, +141.4
S251, P21, 30.17: +92.4; +92.3, +93.2, +94.5, +150.8 (vibrations borrowed from the most alike state)
S589, P1, 30.21: +99.3; +97.5, +94.4, +89.4, +139.6 (its lowest state is S571; soft modes, so its free energy is rough)
S622, Cc, 30.24: +100.4; +98.5, +95.7, +91.4, +142.2 (soft modes, so its free energy is rough)

Would LiGaPdI4 split into other compounds? At each temperature in K, its lowest polymorph, that polymorph's free energy in meV per atom above the products', so that it splits where this is positive, and the reaction:
900: S1, +137.2; 4 LiGaPdI4 → 2 GaPd2 + 4 LiI + 2 GaI3 (gas) + 3 I2 (gas)

The products are the lowest mixture of the competing phases at each temperature, as ordered harmonic solids or ideal gases at 1 bar. There are no liquids, so a temperature at which a gas appears is rough. They form no solid solutions, which flatters a hot crystal. Nothing here says how fast it would split.

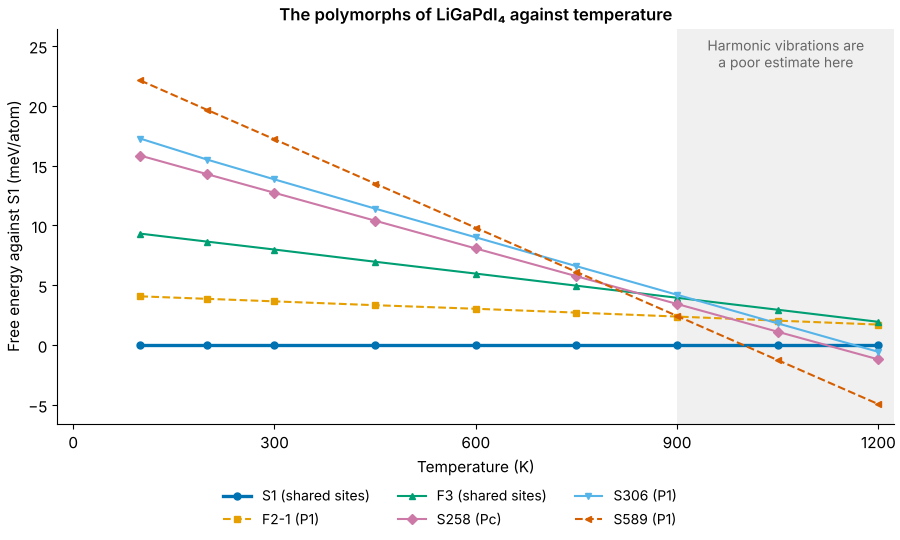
The free energies of the 6 polymorphs that come nearest to the lowest at some temperature up to 900 K, each with harmonic vibrations and any orderings of its own. The lowest is S1 from 100 to 900 K. The next is F2-1 at 300 K, 3.7 meV/atom higher, and F2-1 at 900 K, 2.4 meV/atom higher. Dashed lines are rough: S589 owes much to soft modes, where the harmonic estimate is poor, and F2-1 has a like state's vibrations.

